# Isotope shifts of the vibrations: Li20Zr2Ti, polymorph F1

Li20Zr2Ti is treated as an alloy, with no charges.

The state of this polymorph that was run is F1-1.

The modes are from r²SCAN+rVV10, in our DFT code. The log of the vibrations tells of the occupations.

Changing an isotope changes the masses and leaves the force constants alone, so the shifts show which atoms each line belongs to. The dynamical matrix was built again from the force constants that were calculated for the vibrations at Γ, with each of the elements below in turn given another mass, and modes were paired by the overlap of their eigenvectors. A star marks a pair whose squared overlap is under 0.7, where the new mass mixes neighbouring modes and the shift means little. The masses are physical constants.

| Element | Usual mass (amu) | Substituted mass (amu) |
| --- | --- | --- |
| Li | 6.940 | 6.015 |
| Ti | 47.867 | 49.945 |

| cm⁻¹ | Symmetry | Li's share (%), and shift with ⁶Li (cm⁻¹) | Ti's share (%), and shift with ⁵⁰Ti (cm⁻¹) |
| --- | --- | --- | --- |
| 18.6 | Bu | 73, 1.01 | 6, -0.02 |
| 19.0 | Au | 73, 1.03 | 6, -0.02 |
| 24.1 | Bu | 73, 1.30 | 6, -0.03 |
| 30.3 | Ag | 100, 2.24 | 0, 0.00 |
| 31.1 | Bg | 100, 2.30 | 0, 0.00 |
| 39.6 | Ag | 100, 2.93 | 0, 0.00 |
| 47.1 | Bu | 95, 3.32 | 1, -0.01 |
| 48.2 | Au | 95, 3.39 | 1, -0.01 |
| 59.4 | Ag | 98, 4.29 | 0, 0.00 |
| 60.7 | Bg | 98, 4.38 | 0, 0.00 |
| 61.1 | Bu | 95, 4.30 | 1, -0.02 |
| 75.4 | Bu | 98, 5.47 | 1, -0.01 |
| 77.0 | Au | 98, 5.59 | 1, -0.01 |
| 77.8 | Ag | 99, 5.66 | 0, 0.00 |
| 84.8 | Ag | 80, 4.49 | 0, 0.00 |
| 86.4 | Bg | 78, 4.40 | 0, 0.00 |
| 98.4 | Bu | 98, 7.17 | 0, -0.01 |
| 98.5 | Ag | 40, 3.25 | 0, 0.00 |
| 100.0 | Bg | 41, 3.44 | 0, 0.00 |
| 103.3 | Bu | 99, 7.56 | 1, -0.02 |
| 105.4 | Au | 99, 7.71 | 1, -0.02 |
| 114.8 | Ag | 77, 5.47 | 0, 0.00 |
| 119.3 | Ag | 91, 8.19 | 0, 0.00 |
| 121.6 | Bg | 91, 8.38 | 0, 0.00 |
| 129.7 | Ag | 33, 4.16 | 0, 0.00 |
| 131.0 | Bu | 98, 9.47 | 2, -0.06 |
| 133.6 | Au | 98, 9.68 | 2, -0.05 |
| 141.6 | Bu | 99, 10.42 | 0, -0.01 |
| 146.3 | Ag | 97, 10.55 | 0, 0.00 |
| 149.0 | Bg | 97, 10.76 | 0, 0.00 |
| 156.3 | Bu | 90, 9.50 | 9, -0.34 |
| 159.6 | Au | 93, 10.31 | 7, -0.26 |
| 163.7 | Ag | 96, 11.71 | 0, 0.00 |
| 171.7 | Ag | 98, 12.52 | 0, 0.00 |
| 172.7 | Bu | 46, 5.28 | 43, -1.62 |
| 174.8 | Bg | 98, 12.75 | 0, 0.00 |
| 177.8 | Au | 54, 5.61 | 38, -1.50 |
| 185.4 | Bu | 75, 11.50 | 18, -0.61 |
| 186.0 | Bu | 99, 13.72 | 0, -0.01 |
| 189.8 | Au | 66, 10.99 | 25, -0.87 |
| 191.5 | Ag | 99, 14.05 | 0, 0.00 |
| 194.9 | Bg | 99, 14.30 | 0, 0.00 |
| 200.4 | Bu | 95, 14.39 | 3, -0.10 |
| 204.1 | Au | 94, 14.54 | 4, -0.14 |
| 208.6 | Ag | 100, 15.40 | 0, 0.00 |
| 212.2 | Bg | 100, 15.67 | 0, 0.00 |
| 212.4 | Ag | 99, 15.55 | 0, 0.00 |
| 214.5 | Bu | 99, 15.75 | 1, -0.02 |
| 218.1 | Ag | 100, 16.15 | 0, 0.00 |
| 218.2 | Au | 99, 16.01 | 1, -0.03 |
| 221.9 | Bg | 100, 16.43 | 0, 0.00 |
| 224.5 | Ag | 98, 16.36 | 0, 0.00 |
| 224.9 | Bu | 95, 15.95 | 2, -0.11 |
| 228.4 | Bg | 98, 16.65 | 0, 0.00 |
| 228.9 | Au | 94, 16.16 | 3, -0.13 |
| 236.5 | Bu | 99, 18.35* | 1, -0.07 |
| 252.7 | Bu | 2, -0.73* | 78, -4.13 |
| 260.2 | Ag | 99, 19.12 | 0, 0.00 |
| 278.5 | Bu | 99, 20.49 | 0, -0.01 |
| 294.7 | Ag | 99, 21.70 | 0, 0.00 |
| 307.8 | Bu | 99, 22.71 | 0, 0.00 |
| 320.5 | Ag | 99, 23.65 | 0, 0.00 |
| 331.0 | Bu | 99, 24.43 | 0, 0.00 |
| 338.8 | Ag | 99, 24.99 | 0, 0.00 |
| 343.4 | Bu | 99, 25.31 | 0, 0.00 |
| 345.3 | Ag | 100, 25.52 | 0, 0.00 |

For a small change of mass, or a mode that the element dominates, and unless the mode mixes with a near one of its own symmetry, a shift is close to ω[√(1 − s(1 − m/m′)) − 1], where m and m′ are the two masses and s is the element's share of the kinetic energy. That is exact for a diatomic molecule, and for any mode to first order in the change of mass. For the mode at 345 cm⁻¹ (Ag) with ⁶Li that is 345.3 × [√(1 − 0.997 × -0.1538) − 1] = 25.51 cm⁻¹, against 25.52 from the whole matrix. The shifts are harmonic, and leave out the change of volume and the disorder of a mixture of isotopes.

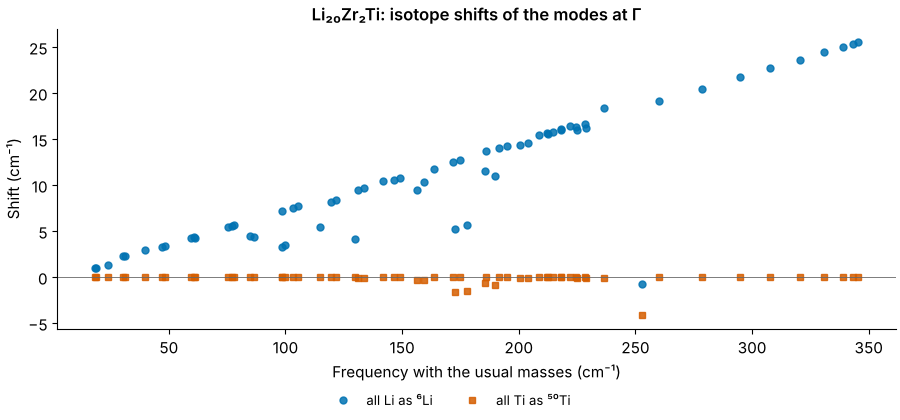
How far each real mode at Γ of polymorph F1 of Li20Zr2Ti moves when all atoms of one element are given another isotope's mass.
